# The electronic properties of each polymorph of Li2Cr2AsBr5

The nominal charges in Li2Cr2AsBr5 are Li +1, Cr +3, As -3 and Br -1. A search with a learned interatomic potential found its low states, of which a few were chosen to stand for the rest. The states were relaxed in DFT (VASP 6.6.1, r²SCAN+rVV10, PAW, a cutoff of 600 eV, no spin-orbit coupling and no U), keeping their symmetry. They were picked by the potential's energies, as the lowest states of the close polymorphs and of some unlike ones, with samples of the orderings, so some low states are left out. The relaxations used a coarser k-mesh than the final energies and bands. Spins started parallel, so other magnetic orders weren't tried here. A structure is given by its space group, its conventional cell in Å and degrees, and one atom of each site, with its Wyckoff position and fractional coordinates. Wave vectors and meshes refer to the primitive cell that was calculated, which isn't always the one printed. An atom's neighbours are those within 1.2 times the distance of its nearest, with each distance scaled by the two atoms' covalent radii, and any within the sum of those radii.

The states, with their space group (at a looser tolerance than in the listed structures), their energy in meV per atom above the lowest in DFT and in the learned potential, their volume in Å³/atom, and their r²SCAN+rVV10 gap in eV:
S634 (an ordered state), P1: 0.0, +17.9, 23.41, 1.12, spin-polarised
S8 (an ordered state), P1: +17.9, +0.4, 23.12, metal, spin-polarised
S11 (an ordered state), P1: +18.1, +0.6, 23.11, metal, spin-polarised
F2-1 (one ordering of polymorph F2), Cm: +19.5, +0.2, 23.78, 0.51, spin-polarised
F1-1 (one ordering of polymorph F1), Pm: +19.7, 0.0, 23.85, 0.45, spin-polarised
S15 (an ordered state), Cm: +20.2, +0.8, 24.19, 0.65, spin-polarised
S7 (an ordered state), Pm: +20.4, +0.3, 24.18, 0.37, spin-polarised
S9 (an ordered state), P21: +20.6, +0.4, 24.14, 0.34, spin-polarised
S12 (an ordered state), Cm: +20.7, +0.7, 23.97, 0.51, spin-polarised
F3-1 (one ordering of polymorph F3), P21/m: +22.0, +0.2, 23.89, 0.20, spin-polarised
S36 (an ordered state of polymorph F3), P-1: +22.8, +3.2, 23.75, 0.05, spin-polarised
S13 (an ordered state), Pm: +23.0, +0.7, 24.01, 0.40, spin-polarised
F2-7 (an ordering of polymorph F2), P1: +24.8, +5.7, 23.73, 0.47, spin-polarised
F3-6 (an ordering of polymorph F3), P1: +25.1, +5.4, 23.82, 0.35, spin-polarised
F1-33 (an ordering of polymorph F1), P1: +26.1, +6.8, 23.97, 0.41, spin-polarised
F3-14 (an ordering of polymorph F3), P-1: +28.1, +9.4, 23.73, 0.47, spin-polarised
F2-19 (an ordering of polymorph F2), P1: +28.4, +9.5, 23.85, 0.57, spin-polarised
S289 (an ordered state), P21/m: +31.7, +10.8, 24.07, 0.59, spin-polarised
F1-14 (an ordering of polymorph F1), P1: +32.4, +6.3, 23.92, metal, spin-polarised
F2-51 (an ordering of polymorph F2), P1: +32.6, +14.4, 23.88, 0.27, spin-polarised
F3-58 (an ordering of polymorph F3), P1: +33.1, +15.3, 23.84, 0.11, spin-polarised
F1-88 (an ordering of polymorph F1), P1: +40.2, +13.8, 23.99, metal, spin-polarised
F1-SQS (a special quasirandom structure of polymorph F1), P1: +111.2, +91.9, 24.99, 0.09, spin-polarised

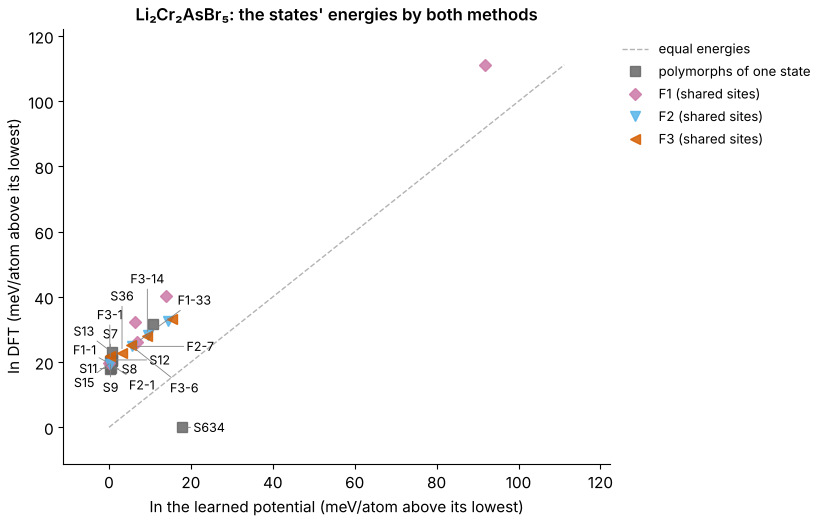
The static energies of the 23 states relaxed in r²SCAN+rVV10 against the learned potential's, by polymorph. DFT puts S634 lowest, and the potential's lowest of these, F1-1, 19.7 meV/atom above it. After a common shift the two differ by 8.0 meV/atom, as a root mean square.

## Each polymorph's properties

Each polymorph has its own properties, averaged over its own orderings and no others. An ordering's share is the potential's, for all the orderings that it stands for, times the Boltzmann factor of what DFT changes in the energy of its cell. Where one ordering's DFT energy is rough, its polymorph keeps the potential's shares, and DFT moves no weight. An error of 1 meV per atom in a large cell is several kT, so DFT's shares can fall on one ordering by chance, and the average under the potential's own shares follows in brackets. The spread is that over the orderings. The polymorphs' properties are for static structures, with no thermal expansion and no shift of the gap by vibrations.

Polymorph S634, which is taken as one ordered structure:
volume: 23.41 Å³/atom
r²SCAN+rVV10 gap: 1.116 eV
r²SCAN+rVV10 direct gap: 1.150 eV
net moment: 0.600 μB/atom
mean inverse hole mass: 0.09 per electron mass
mean inverse electron mass: 0.30 per electron mass

Polymorph S8, which is taken as one ordered structure:
volume: 23.12 Å³/atom
share that is metallic: 1.00
r²SCAN+rVV10 gap: 0.000 eV
net moment: 0.767 μB/atom
density of states at the Fermi level: 0.180 per eV and atom

Polymorph S11, which is taken as one ordered structure:
volume: 23.11 Å³/atom
share that is metallic: 1.00
r²SCAN+rVV10 gap: 0.000 eV
net moment: 0.767 μB/atom
density of states at the Fermi level: 0.180 per eV and atom

Polymorph F2 at 100 K: F2-1 100%. That is 1.0 effective orderings, and the weights are the potential's.
volume: 23.78 Å³/atom
r²SCAN+rVV10 gap: 0.511 eV
r²SCAN+rVV10 direct gap: 0.565 eV
net moment: 0.800 μB/atom
mean inverse hole mass: 0.34 per electron mass
mean inverse electron mass: 0.48 per electron mass

Polymorph F2 at 200 K: F2-1 100%. That is 1.0 effective orderings, and the weights are the potential's.
volume: 23.78 Å³/atom, spread 0.00 (23.78)
r²SCAN+rVV10 gap: 0.511 eV, spread 0.000 (0.511)
r²SCAN+rVV10 direct gap: 0.565 eV, spread 0.000 (0.565)
net moment: 0.800 μB/atom
mean inverse hole mass: 0.34 per electron mass, spread 0.00 (0.34)
mean inverse electron mass: 0.48 per electron mass, spread 0.00 (0.48)

Polymorph F2 at 300 K: F2-1 100%. That is 1.0 effective orderings, and DFT moved under 0.05% of the weight.
volume: 23.78 Å³/atom, spread 0.00 (23.78)
r²SCAN+rVV10 gap: 0.511 eV, spread 0.001 (0.511)
r²SCAN+rVV10 direct gap: 0.565 eV, spread 0.003 (0.565)
net moment: 0.800 μB/atom
mean inverse hole mass: 0.34 per electron mass, spread 0.00 (0.34)
mean inverse electron mass: 0.48 per electron mass, spread 0.01 (0.48)

Polymorph F2 at 450 K: F2-1 97%, F2-7 2.7%. That is 1.1 effective orderings, and DFT moved 0.6% of the weight.
volume: 23.77 Å³/atom, spread 0.01 (23.78)
r²SCAN+rVV10 gap: 0.510 eV, spread 0.007 (0.510)
r²SCAN+rVV10 direct gap: 0.562 eV, spread 0.015 (0.563)
net moment: 0.800 μB/atom
mean inverse hole mass: 0.33 per electron mass, spread 0.01 (0.34)
mean inverse electron mass: 0.47 per electron mass, spread 0.07 (0.47)

Polymorph F2 at 600 K: F2-1 84%, F2-7 15%. That is 1.4 effective orderings, and DFT moved 2.7% of the weight.
volume: 23.77 Å³/atom, spread 0.02 (23.77)
r²SCAN+rVV10 gap: 0.505 eV, spread 0.017 (0.506)
r²SCAN+rVV10 direct gap: 0.550 eV, spread 0.035 (0.552)
net moment: 0.800 μB/atom
mean inverse hole mass: 0.33 per electron mass, spread 0.02 (0.33)
mean inverse electron mass: 0.42 per electron mass, spread 0.15 (0.43)

Polymorph F2 at 750 K: F2-1 60%, F2-7 35%, F2-19 4.4%. That is 2.1 effective orderings, and DFT moved 4.4% of the weight.
volume: 23.77 Å³/atom, spread 0.03 (23.77)
r²SCAN+rVV10 gap: 0.498 eV, spread 0.030 (0.499)
r²SCAN+rVV10 direct gap: 0.530 eV, spread 0.049 (0.534)
net moment: 0.800 μB/atom
mean inverse hole mass: 0.32 per electron mass, spread 0.02 (0.32)
mean inverse electron mass: 0.32 per electron mass, spread 0.20 (0.34)

Polymorph F2 at 900 K: F2-7 49%, F2-1 39%, F2-19 10%, F2-51 2.4%. That is 2.5 effective orderings, and DFT moved 4.3% of the weight.
volume: 23.77 Å³/atom, spread 0.04 (23.76)
r²SCAN+rVV10 gap: 0.491 eV, spread 0.046 (0.494)
r²SCAN+rVV10 direct gap: 0.513 eV, spread 0.058 (0.517)
net moment: 0.800 μB/atom
mean inverse hole mass: 0.31 per electron mass, spread 0.02 (0.31)
mean inverse electron mass: 0.23 per electron mass, spread 0.20 (0.25)

Polymorph F2 at 1050 K: F2-7 53%, F2-1 24%, F2-19 16%, F2-51 6.6%. That is 2.7 effective orderings, and DFT moved 4.7% of the weight.
volume: 23.77 Å³/atom, spread 0.05 (23.77)
r²SCAN+rVV10 gap: 0.483 eV, spread 0.066 (0.488)
r²SCAN+rVV10 direct gap: 0.498 eV, spread 0.070 (0.504)
net moment: 0.800 μB/atom
mean inverse hole mass: 0.30 per electron mass, spread 0.02 (0.30)
mean inverse electron mass: 0.17 per electron mass, spread 0.17 (0.19)

Polymorph F2 at 1200 K: F2-7 51%, F2-19 20%, F2-1 15%, F2-51 13%. That is 2.9 effective orderings, and DFT moved 6.0% of the weight.
volume: 23.78 Å³/atom, spread 0.06 (23.78)
r²SCAN+rVV10 gap: 0.470 eV, spread 0.086 (0.480)
r²SCAN+rVV10 direct gap: 0.483 eV, spread 0.084 (0.492)
net moment: 0.800 μB/atom
mean inverse hole mass: 0.30 per electron mass, spread 0.02 (0.30)
mean inverse electron mass: 0.13 per electron mass, spread 0.15 (0.15)

Polymorph F2 at 1500 K: F2-7 38%, F2-51 32%, F2-19 23%, F2-1 6.2%. That is 3.2 effective orderings, and DFT moved 8.0% of the weight.
volume: 23.81 Å³/atom, spread 0.06 (23.80)
r²SCAN+rVV10 gap: 0.432 eV, spread 0.116 (0.449)
r²SCAN+rVV10 direct gap: 0.445 eV, spread 0.107 (0.461)
net moment: 0.800 μB/atom
mean inverse hole mass: 0.30 per electron mass, spread 0.02 (0.30)
mean inverse electron mass: 0.09 per electron mass, spread 0.10 (0.10)

Polymorph F2 at 1800 K: F2-51 52%, F2-7 25%, F2-19 20%, F2-1 2.7%. That is 2.6 effective orderings, and DFT moved 8.0% of the weight.
volume: 23.83 Å³/atom, spread 0.06 (23.82)
r²SCAN+rVV10 gap: 0.388 eV, spread 0.125 (0.406)
r²SCAN+rVV10 direct gap: 0.405 eV, spread 0.113 (0.421)
net moment: 0.800 μB/atom
mean inverse hole mass: 0.31 per electron mass, spread 0.02 (0.31)
mean inverse electron mass: 0.07 per electron mass, spread 0.07 (0.08)

Polymorph F1 at 100 K: F1-1 100%. That is 1.0 effective orderings, and the weights are the potential's.
volume: 23.85 Å³/atom
r²SCAN+rVV10 gap: 0.446 eV
r²SCAN+rVV10 direct gap: 0.531 eV
net moment: 0.800 μB/atom
mean inverse hole mass: 0.27 per electron mass
mean inverse electron mass: 0.86 per electron mass

Polymorph F1 at 200 K: F1-1 100%. That is 1.0 effective orderings, and the weights are the potential's.
volume: 23.85 Å³/atom
r²SCAN+rVV10 gap: 0.446 eV, spread 0.000 (0.446)
r²SCAN+rVV10 direct gap: 0.531 eV
net moment: 0.800 μB/atom
density of states at the Fermi level: 0.099 per eV and atom, for under 0.05% of the weight
mean inverse hole mass: 0.27 per electron mass
mean inverse electron mass: 0.86 per electron mass

Polymorph F1 at 300 K: F1-1 100%. That is 1.0 effective orderings, and the weights are the potential's.
volume: 23.85 Å³/atom, spread 0.00 (23.85)
r²SCAN+rVV10 gap: 0.446 eV, spread 0.003 (0.446)
r²SCAN+rVV10 direct gap: 0.531 eV, spread 0.000 (0.531)
net moment: 0.800 μB/atom
density of states at the Fermi level: 0.099 per eV and atom, for under 0.05% of the weight
mean inverse hole mass: 0.27 per electron mass, spread 0.00 (0.27)
mean inverse electron mass: 0.86 per electron mass, spread 0.00 (0.86)

Polymorph F1 at 450 K: F1-1 99%. That is 1.0 effective orderings, and the weights are the potential's.
volume: 23.85 Å³/atom, spread 0.01 (23.85)
share that is metallic: 0.00, spread 0.07 (0.00)
r²SCAN+rVV10 gap: 0.444 eV, spread 0.031 (0.444)
r²SCAN+rVV10 direct gap: 0.531 eV, spread 0.002 (0.531)
net moment: 0.800 μB/atom
density of states at the Fermi level: 0.099 per eV and atom, spread 0.000 (0.099), over 0.5% of the weight
mean inverse hole mass: 0.27 per electron mass, spread 0.01 (0.27)
mean inverse electron mass: 0.86 per electron mass, spread 0.02 (0.86)

Polymorph F1 at 600 K: F1-1 93%, F1-14 5.1%, F1-33 1.7%. That is 1.1 effective orderings, and the weights are the potential's.
volume: 23.85 Å³/atom, spread 0.02 (23.85)
share that is metallic: 0.05, spread 0.22 (0.05)
r²SCAN+rVV10 gap: 0.422 eV, spread 0.099 (0.422)
r²SCAN+rVV10 direct gap: 0.531 eV, spread 0.006 (0.531), over 95% of the weight
net moment: 0.800 μB/atom
density of states at the Fermi level: 0.099 per eV and atom, spread 0.002 (0.099), over 5.2% of the weight
mean inverse hole mass: 0.27 per electron mass, spread 0.02 (0.27), over 95% of the weight
mean inverse electron mass: 0.85 per electron mass, spread 0.06 (0.85), over 95% of the weight

Polymorph S15, which is taken as one ordered structure:
volume: 24.19 Å³/atom
r²SCAN+rVV10 gap: 0.648 eV
r²SCAN+rVV10 direct gap: 0.696 eV
net moment: 0.800 μB/atom
mean inverse hole mass: 0.36 per electron mass
mean inverse electron mass: 0.79 per electron mass

Polymorph S7, which is taken as one ordered structure:
volume: 24.18 Å³/atom
r²SCAN+rVV10 gap: 0.375 eV
r²SCAN+rVV10 direct gap: 0.379 eV
net moment: 0.800 μB/atom
mean inverse hole mass: 0.52 per electron mass
mean inverse electron mass: 0.97 per electron mass

Polymorph S9, which is taken as one ordered structure:
volume: 24.14 Å³/atom
r²SCAN+rVV10 gap: 0.342 eV
r²SCAN+rVV10 direct gap: 0.351 eV
net moment: 0.800 μB/atom
mean inverse hole mass: 0.58 per electron mass
mean inverse electron mass: 0.94 per electron mass

Polymorph S12, which is taken as one ordered structure:
volume: 23.97 Å³/atom
r²SCAN+rVV10 gap: 0.508 eV
r²SCAN+rVV10 direct gap: 0.532 eV
net moment: 0.800 μB/atom
mean inverse hole mass: 0.33 per electron mass
mean inverse electron mass: 0.38 per electron mass

Polymorph F3 at 100 K: F3-1 100%. That is 1.0 effective orderings, and the weights are the potential's.
volume: 23.89 Å³/atom
r²SCAN+rVV10 gap: 0.205 eV, spread 0.000 (0.205)
r²SCAN+rVV10 direct gap: 0.277 eV
net moment: 0.800 μB/atom
mean inverse hole mass: 0.19 per electron mass
mean inverse electron mass: 0.81 per electron mass, spread 0.00 (0.81)

Polymorph F3 at 200 K: F3-1 100%. That is 1.0 effective orderings, and DFT moved 0.3% of the weight.
volume: 23.89 Å³/atom, spread 0.00 (23.89)
r²SCAN+rVV10 gap: 0.205 eV, spread 0.008 (0.205)
r²SCAN+rVV10 direct gap: 0.277 eV, spread 0.004 (0.277)
net moment: 0.800 μB/atom
mean inverse hole mass: 0.19 per electron mass, spread 0.00 (0.19)
mean inverse electron mass: 0.80 per electron mass, spread 0.03 (0.81)

Polymorph F3 at 300 K: F3-1 94%, F3-6 5.9%. That is 1.1 effective orderings, and DFT moved 5.9% of the weight.
volume: 23.88 Å³/atom, spread 0.02 (23.89)
r²SCAN+rVV10 gap: 0.214 eV, spread 0.034 (0.205)
r²SCAN+rVV10 direct gap: 0.281 eV, spread 0.017 (0.277)
net moment: 0.800 μB/atom
mean inverse hole mass: 0.18 per electron mass, spread 0.02 (0.19)
mean inverse electron mass: 0.77 per electron mass, spread 0.14 (0.81)

Polymorph F3 at 450 K, from its state S36 alone, its lowest in free energy:
volume: 23.75 Å³/atom
r²SCAN+rVV10 gap: 0.050 eV
r²SCAN+rVV10 direct gap: 0.087 eV
net moment: 0.750 μB/atom
mean inverse hole mass: 0.32 per electron mass
mean inverse electron mass: 0.26 per electron mass

Polymorph F3 at 600 K, from its state S36 alone, its lowest in free energy:
volume: 23.75 Å³/atom
r²SCAN+rVV10 gap: 0.050 eV
r²SCAN+rVV10 direct gap: 0.087 eV
net moment: 0.750 μB/atom
mean inverse hole mass: 0.32 per electron mass
mean inverse electron mass: 0.26 per electron mass

Polymorph F3 at 750 K: F3-6 59%, F3-1 23%, F3-14 17%. That is 2.3 effective orderings, and DFT moved 46% of the weight.
volume: 23.82 Å³/atom, spread 0.05 (23.86)
r²SCAN+rVV10 gap: 0.333 eV, spread 0.086 (0.252)
r²SCAN+rVV10 direct gap: 0.350 eV, spread 0.064 (0.302)
net moment: 0.800 μB/atom
mean inverse hole mass: 0.13 per electron mass, spread 0.04 (0.17)
mean inverse electron mass: 0.37 per electron mass, spread 0.24 (0.63)

Polymorph F3 at 900 K: F3-6 57%, F3-14 26%, F3-1 15%, F3-58 2.4%. That is 2.4 effective orderings, and DFT moved 36% of the weight.
volume: 23.81 Å³/atom, spread 0.05 (23.85)
r²SCAN+rVV10 gap: 0.353 eV, spread 0.090 (0.285)
r²SCAN+rVV10 direct gap: 0.363 eV, spread 0.076 (0.322)
net moment: 0.800 μB/atom
mean inverse hole mass: 0.12 per electron mass, spread 0.04 (0.15)
mean inverse electron mass: 0.32 per electron mass, spread 0.20 (0.52)

Polymorph F3 at 1050 K: F3-6 51%, F3-14 34%, F3-1 10%, F3-58 5.4%. That is 2.6 effective orderings, and DFT moved 25% of the weight.
volume: 23.80 Å³/atom, spread 0.05 (23.83)
r²SCAN+rVV10 gap: 0.361 eV, spread 0.099 (0.314)
r²SCAN+rVV10 direct gap: 0.369 eV, spread 0.090 (0.339)
net moment: 0.800 μB/atom
mean inverse hole mass: 0.11 per electron mass, spread 0.04 (0.14)
mean inverse electron mass: 0.30 per electron mass, spread 0.17 (0.44)

Polymorph F3 at 1200 K: F3-6 44%, F3-14 39%, F3-58 10%, F3-1 6.7%. That is 2.8 effective orderings, and DFT moved 22% of the weight.
volume: 23.79 Å³/atom, spread 0.05 (23.81)
r²SCAN+rVV10 gap: 0.361 eV, spread 0.112 (0.334)
r²SCAN+rVV10 direct gap: 0.366 eV, spread 0.107 (0.351)
net moment: 0.800 μB/atom
mean inverse hole mass: 0.11 per electron mass, spread 0.04 (0.13)
mean inverse electron mass: 0.30 per electron mass, spread 0.15 (0.38)

Polymorph F3 at 1500 K: F3-14 41%, F3-6 31%, F3-58 24%, F3-1 3.4%. That is 3.0 effective orderings, and DFT moved 18% of the weight.
volume: 23.79 Å³/atom, spread 0.05 (23.80)
r²SCAN+rVV10 gap: 0.336 eV, spread 0.141 (0.342)
r²SCAN+rVV10 direct gap: 0.339 eV, spread 0.140 (0.351)
net moment: 0.800 μB/atom
mean inverse hole mass: 0.11 per electron mass, spread 0.04 (0.12)
mean inverse electron mass: 0.31 per electron mass, spread 0.13 (0.33)

Polymorph F3 at 1800 K: F3-58 40%, F3-14 37%, F3-6 21%, F3-1 1.8%. That is 2.9 effective orderings, and DFT moved 14% of the weight.
volume: 23.79 Å³/atom, spread 0.05 (23.80)
r²SCAN+rVV10 gap: 0.294 eV, spread 0.160 (0.318)
r²SCAN+rVV10 direct gap: 0.296 eV, spread 0.160 (0.322)
net moment: 0.800 μB/atom
mean inverse hole mass: 0.12 per electron mass, spread 0.04 (0.12)
mean inverse electron mass: 0.33 per electron mass, spread 0.12 (0.33)

Polymorph S13, which is taken as one ordered structure:
volume: 24.01 Å³/atom
r²SCAN+rVV10 gap: 0.399 eV
r²SCAN+rVV10 direct gap: 0.441 eV
net moment: 0.800 μB/atom
mean inverse hole mass: 0.17 per electron mass
mean inverse electron mass: 0.67 per electron mass

Polymorph S289, which is taken as one ordered structure:
volume: 24.07 Å³/atom
r²SCAN+rVV10 gap: 0.589 eV
r²SCAN+rVV10 direct gap: 0.721 eV
net moment: 0.800 μB/atom
mean inverse hole mass: 0.41 per electron mass
mean inverse electron mass: 0.81 per electron mass

The average r²SCAN+rVV10 gap of polymorph F2 at 300 K, as each ordering's share times its value:
F2-1: 0.9993 × 0.511 = 0.5108
F2-7: 0.0007 × 0.470 = 0.0003
The sum is 0.5112 over shares of 1.0000, which gives 0.511 eV.

The average r²SCAN+rVV10 gap of polymorph F2 at 900 K, as each ordering's share times its value:
F2-7: 0.4895 × 0.470 = 0.2300
F2-1: 0.3854 × 0.511 = 0.1970
F2-19: 0.1009 × 0.570 = 0.0575
F2-51: 0.0241 × 0.274 = 0.0066
The sum is 0.4911 over shares of 0.9999, which gives 0.491 eV.

The average r²SCAN+rVV10 gap of polymorph F3 at 300 K, as each ordering's share times its value:
F3-1: 0.9399 × 0.205 = 0.1927
F3-6: 0.0594 × 0.347 = 0.0206
F3-14: 0.0007 × 0.469 = 0.0003
The sum is 0.2136 over shares of 1.0000, which gives 0.214 eV.

The average r²SCAN+rVV10 gap of polymorph F3 at 900 K, as each ordering's share times its value:
F3-6: 0.5672 × 0.347 = 0.1966
F3-14: 0.2633 × 0.469 = 0.1235
F3-1: 0.1459 × 0.205 = 0.0299
F3-58: 0.0237 × 0.111 = 0.0026
The sum is 0.3526 over shares of 1.0001, which gives 0.353 eV.

The mean density of states of polymorph F1 at 300 K, per eV and atom, every 0.2 eV from -8 eV, with each ordering's valence top or Fermi level at 0:
0.00 0.00 0.00 0.00 0.00 0.00 0.00 0.00 0.00 0.00 0.09 0.23 0.34 0.50 0.53 0.84 1.11 0.95 0.92 0.94 0.86 1.03 0.99 1.17 1.06 1.19 1.30 1.05 0.68 0.64 0.49 0.41 0.59 0.57 0.58 0.60 0.32 0.33 0.35 0.23 0.14 0.01 0.07 0.13 0.13 0.25 0.27 0.24 0.22 0.20 0.12 0.22 0.23 0.23 0.31 0.59 0.88 0.90 0.67 0.49 0.39 0.36 0.34 0.26 0.21 0.36 0.37 0.47 0.54 0.58 0.74

The mean density of states of polymorph F1 at 900 K, per eV and atom, every 0.2 eV from -8 eV, with each ordering's valence top or Fermi level at 0:
0.00 0.00 0.00 0.00 0.00 0.00 0.00 0.05 0.08 0.14 0.30 0.46 0.56 0.60 0.65 0.83 1.03 0.96 0.97 1.01 1.01 1.14 1.08 1.11 0.98 0.95 0.93 0.75 0.58 0.55 0.51 0.52 0.55 0.53 0.51 0.49 0.32 0.27 0.29 0.17 0.12 0.06 0.12 0.18 0.15 0.19 0.19 0.19 0.23 0.21 0.15 0.31 0.42 0.43 0.50 0.56 0.69 0.73 0.59 0.47 0.40 0.39 0.38 0.35 0.33 0.43

The mean density of states of polymorph F2 at 300 K, per eV and atom, every 0.2 eV from -8 eV, with each ordering's valence top or Fermi level at 0:
0.00 0.00 0.00 0.00 0.00 0.00 0.00 0.00 0.07 0.13 0.23 0.31 0.59 1.05 0.95 0.72 0.87 0.89 0.87 1.04 1.19 1.27 1.36 1.28 1.17 0.92 0.77 0.48 0.27 0.41 0.37 0.43 0.62 0.52 0.43 0.45 0.40 0.35 0.22 0.24 0.12 0.01 0.06 0.32 0.30 0.18 0.04 0.13 0.16 0.26 0.24 0.18 0.32 0.54 0.76 0.80 0.68 0.50 0.45 0.40 0.37 0.38 0.36 0.40 0.37 0.46 0.50 0.61 0.64

The mean density of states of polymorph F2 at 900 K, per eV and atom, every 0.2 eV from -8 eV, with each ordering's valence top or Fermi level at 0:
0.00 0.00 0.00 0.00 0.00 0.00 0.00 0.00 0.03 0.11 0.22 0.34 0.61 0.96 0.92 0.82 0.84 0.88 0.91 1.00 1.16 1.30 1.30 1.25 1.13 0.97 0.84 0.46 0.29 0.39 0.37 0.44 0.63 0.55 0.44 0.48 0.35 0.35 0.27 0.26 0.13 0.01 0.08 0.26 0.31 0.17 0.11 0.14 0.12 0.22 0.27 0.18 0.36 0.50 0.68 0.73 0.70 0.55 0.51 0.42 0.38 0.41 0.39 0.35 0.36 0.46 0.50 0.57 0.58

The mean density of states of polymorph F3 at 300 K, per eV and atom, every 0.2 eV from -8 eV, with each ordering's valence top or Fermi level at 0:
0.00 0.00 0.00 0.00 0.00 0.00 0.00 0.04 0.07 0.20 0.28 0.37 0.76 0.98 0.82 0.78 0.84 0.96 1.08 1.06 1.21 1.32 1.34 1.23 0.83 0.74 0.71 0.51 0.37 0.48 0.34 0.54 0.62 0.34 0.32 0.46 0.53 0.26 0.16 0.30 0.14 0.06 0.22 0.24 0.16 0.15 0.11 0.06 0.14 0.31 0.28 0.36 0.41 0.47 0.80 0.77 0.50 0.50 0.34 0.43 0.41 0.46 0.45 0.37 0.40 0.47 0.61 0.64 0.53

The mean density of states of polymorph F3 at 900 K, per eV and atom, every 0.2 eV from -8 eV, with each ordering's valence top or Fermi level at 0:
0.00 0.00 0.00 0.00 0.00 0.00 0.00 0.01 0.04 0.11 0.22 0.35 0.59 0.85 0.88 0.83 0.78 0.86 0.95 1.02 1.15 1.28 1.33 1.24 1.00 0.93 0.88 0.63 0.41 0.38 0.33 0.45 0.58 0.55 0.45 0.52 0.37 0.29 0.24 0.35 0.15 0.02 0.11 0.19 0.22 0.23 0.14 0.14 0.11 0.24 0.28 0.21 0.34 0.48 0.65 0.66 0.69 0.57 0.44 0.50 0.40 0.40 0.48 0.34 0.41 0.45 0.53 0.56 0.52

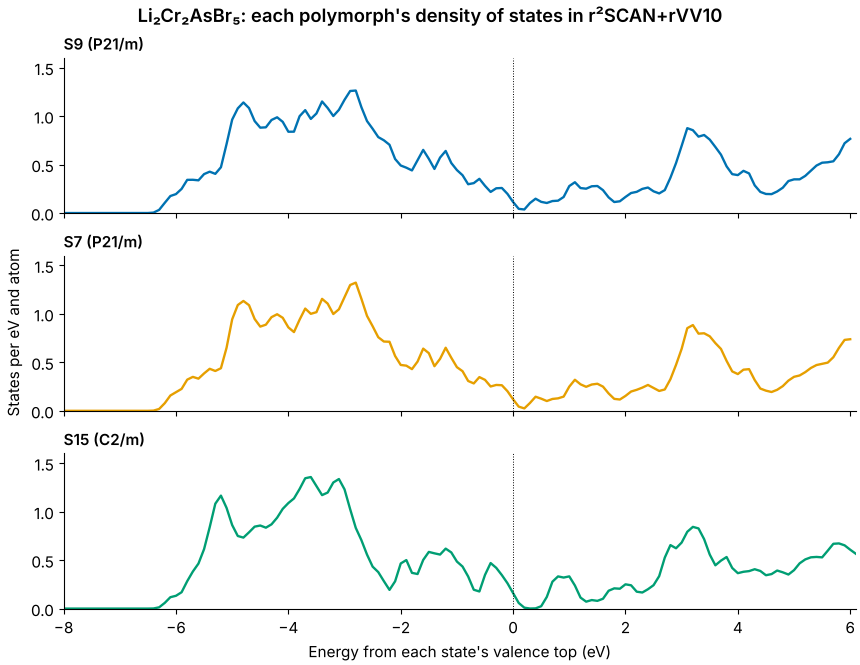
The density of states of S9, S7 and S15, the lowest 3 polymorphs in the potential at 300 K that have DFT. Each state's valence top is put at 0, and each is smeared by 0.1 eV.
